# Phonon polaritons: In3Ag3N4O16, polymorph S10

The nominal charges in In3Ag3N4O16 are In +3, Ag +1, N +5 and O -2.

The modes are from r²SCAN+rVV10, and the response to a field from r²SCAN, in our DFT code.

Light and a polar vibration of the same frequency mix into a phonon polariton. Its wave vector is k = 2πν√ε(ν), where ε(ν) is ε∞ plus each mode's S/(ν₀² − ν²). The strengths S follow from the Born charges and the modes, and are printed in the log of the infrared spectrum.

With ε∞ of 3.253, 4.076 and 3.524 along x, y and z, and without damping, these give the following. A dash marks a negative permittivity, at which no wave travels. Only the diagonal is used, which is approximate in a crystal of this low symmetry.

| cm⁻¹ | ε xx | ε yy | ε zz | k/2π along x, y, z's fields (cm⁻¹) |
| --- | --- | --- | --- | --- |
| 25.4 | 10.28 | 9.93 | 28.88 | 81 80 137 |
| 50.4 | 10.03 | 11.10 | 59.27 | 160 168 388 |
| 75.4 | 10.52 | 7.06 | 2.00 | 245 200 107 |
| 100.4 | -22.18 | 8.56 | 5.67 | – 294 239 |
| 125.4 | 1.81 | 11.14 | 7.00 | 169 419 332 |
| 150.4 | 5.35 | 27.70 | 12.36 | 348 792 529 |
| 175.4 | 4.80 | -0.62 | -6.01 | 384 – – |
| 200.4 | 3.33 | 5.12 | 1.86 | 366 453 273 |
| 225.4 | 3.97 | 4.67 | 3.43 | 449 487 417 |
| 250.4 | 3.40 | -47.89 | 6.04 | 462 – 616 |
| 275.4 | 2.83 | 3.20 | -12.88 | 463 493 – |
| 300.4 | 4.71 | 5.17 | 3.83 | 652 683 588 |
| 325.4 | 5.15 | 6.12 | 5.60 | 738 805 770 |
| 350.4 | 5.66 | 9.61 | 12.21 | 834 1086 1225 |
| 375.4 | 6.64 | 2.64 | -1.66 | 967 610 – |
| 400.4 | 9.01 | 4.97 | 2.83 | 1202 893 674 |
| 425.4 | 33.09 | 5.40 | -6.14 | 2447 988 – |
| 450.4 | -2.57 | 9.32 | 2.79 | – 1375 753 |
| 475.4 | 2.21 | 7.10 | 2.73 | 706 1267 785 |
| 500.4 | 5.90 | -7.41 | 0.10 | 1215 – 156 |
| 525.4 | -11.44 | 2.28 | 2.19 | – 794 777 |
| 550.4 | -0.21 | 3.94 | 2.69 | – 1093 903 |
| 575.4 | 2.81 | 5.35 | 2.96 | 965 1331 989 |
| 600.4 | 1.41 | 9.37 | 3.11 | 714 1838 1059 |
| 625.4 | 1.83 | -3.57 | 3.15 | 846 – 1109 |
| 650.4 | 2.15 | 1.64 | 3.28 | 954 832 1178 |
| 675.4 | 2.37 | 2.69 | 3.37 | 1039 1107 1241 |
| 700.4 | 2.48 | 3.08 | 3.44 | 1104 1229 1299 |
| 725.4 | 2.90 | 3.42 | 3.59 | 1236 1341 1375 |
| 750.4 | 2.55 | 2.39 | 3.33 | 1198 1160 1370 |
| 775.4 | 3.10 | 3.82 | 3.60 | 1366 1515 1472 |
| 800.4 | 2.40 | 3.89 | 3.64 | 1241 1579 1526 |
| 825.4 | 2.73 | 4.03 | 3.69 | 1364 1656 1586 |
| 850.4 | 2.83 | 4.13 | 3.74 | 1432 1728 1645 |
| 875.4 | 2.90 | 4.22 | 3.79 | 1491 1799 1704 |
| 900.4 | 2.96 | 4.31 | 3.84 | 1548 1870 1764 |
| 925.4 | 3.00 | 4.40 | 3.89 | 1603 1942 1825 |
| 950.4 | 3.04 | 4.49 | 3.95 | 1658 2015 1888 |
| 975.4 | 3.08 | 4.60 | 4.01 | 1712 2091 1953 |
| 1000.4 | 3.12 | 4.72 | 4.09 | 1767 2175 2023 |
| 1025.4 | 3.16 | 4.95 | 4.20 | 1823 2281 2102 |
| 1050.4 | 3.66 | 20.79 | 6.02 | 2010 4789 2578 |
| 1075.4 | 3.02 | 4.64 | 3.53 | 1870 2316 2021 |
| 1100.4 | 3.23 | 4.82 | 4.03 | 1978 2416 2210 |
| 1125.4 | 3.28 | 5.03 | 4.26 | 2039 2523 2322 |
| 1150.4 | 3.33 | 5.24 | 4.42 | 2100 2632 2419 |
| 1175.4 | 3.39 | 5.48 | 4.61 | 2164 2752 2523 |
| 1200.4 | 3.46 | 5.81 | 4.84 | 2233 2893 2640 |
| 1225.4 | 3.56 | 6.28 | 5.16 | 2311 3071 2783 |
| 1250.4 | 3.70 | 7.06 | 5.66 | 2407 3322 2975 |
| 1275.4 | 3.98 | 8.74 | 6.61 | 2544 3770 3280 |
| 1300.4 | 4.98 | 17.77 | 10.10 | 2903 5481 4132 |
| 1325.4 | 24.37 | 57.01 | 70.39 | 6543 10007 11120 |
| 1350.4 | -4.68 | -8.56 | -28.34 | – – – |
| 1375.4 | 2.51 | 4.67 | 1.76 | 2178 2972 1823 |
| 1400.4 | 1.65 | -14.66 | -6.37 | 1801 – – |
| 1425.4 | 3.08 | -1.49 | 0.67 | 2501 – 1165 |
| 1450.4 | 2.51 | 0.80 | 1.75 | 2297 1297 1921 |
| 1475.4 | 2.29 | 1.47 | 1.15 | 2230 1789 1581 |
| 1500.4 | 2.59 | 2.01 | 1.82 | 2415 2126 2024 |
| 1525.4 | 2.72 | 2.34 | 2.13 | 2514 2335 2228 |
| 1550.4 | 2.79 | 2.58 | 2.34 | 2591 2490 2371 |
| 1575.4 | 2.85 | 2.76 | 2.49 | 2658 2616 2485 |
| 1600.4 | 2.89 | 2.90 | 2.60 | 2719 2724 2582 |
| 1625.4 | 2.92 | 3.01 | 2.69 | 2777 2820 2668 |
| 1650.4 | 2.95 | 3.10 | 2.77 | 2833 2907 2746 |
| 1675.4 | 2.97 | 3.18 | 2.83 | 2886 2988 2819 |
| 1700.4 | 2.99 | 3.25 | 2.88 | 2939 3064 2888 |
| 1725.4 | 3.00 | 3.31 | 2.93 | 2990 3137 2954 |
| 1750.4 | 3.02 | 3.36 | 2.97 | 3041 3207 3017 |
| 1775.4 | 3.03 | 3.40 | 3.01 | 3091 3274 3078 |
| 1800.4 | 3.04 | 3.44 | 3.04 | 3140 3339 3137 |
| 1825.4 | 3.05 | 3.48 | 3.06 | 3189 3403 3195 |

Where some of the whole tensor's principal values are negative and others positive the crystal is hyperbolic, and guides light on cones. These are the ranges over which the number of negative values stays the same, leaving out those narrower than 3 cm⁻¹:

| From (cm⁻¹) | To (cm⁻¹) | Signs |
| --- | --- | --- |
| 35 | 47 | one principal value negative |
| 51 | 55 | one principal value negative |
| 70 | 75 | one principal value negative |
| 99 | 106 | one principal value negative |
| 112 | 116 | one principal value negative |
| 155 | 158 | one principal value negative |
| 170 | 173 | one principal value negative |
| 179 | 188 | one principal value negative |
| 189 | 196 | one principal value negative |
| 260 | 265 | one principal value negative |
| 275 | 279 | one principal value negative |
| 360 | 389 | one principal value negative |
| 422 | 430 | one principal value negative |
| 431 | 437 | two negative |
| 438 | 459 | one principal value negative |
| 460 | 464 | one principal value negative |
| 494 | 515 | one principal value negative |
| 519 | 553 | one principal value negative |
| 579 | 583 | one principal value negative |
| 614 | 636 | one principal value negative |
| 1309 | 1322 | one principal value negative |
| 1326 | 1340 | one principal value negative |
| 1348 | 1371 | one principal value negative |
| 1372 | 1395 | one principal value negative |
| 1396 | 1408 | one principal value negative |
| 1410 | 1437 | one principal value negative |
| 1439 | 1447 | one principal value negative |
| 1459 | 1474 | one principal value negative |

A flat face binds a surface polariton near where ε rises through −1, and a small sphere resonates where it rises through −2. Taking each axis as if it were isotropic, and leaving out crossings that lie within 1 cm⁻¹ of a mode with strength along that axis:

| Axis | ε = −1 (cm⁻¹) | ε = −2 (cm⁻¹) |
| --- | --- | --- |
| x | 81, 89, 92, 105, 113, 181, 455, 544, 581, 1310, 1329, 1353, 1397, 1439, 1460 | 81, 88, 92, 105, 112, 181, 452, 539, 580, 1329, 1352, 1396, 1439 |
| y | 158, 166, 175, 181, 206, 252, 367, 462, 508, 631, 1052, 1317, 1334, 1354, 1408, 1429 | 157, 166, 180, 206, 251, 366, 462, 506, 628, 1316, 1333, 1353, 1407, 1423 |
| z | 54, 73, 112, 137, 165, 170, 176, 190, 263, 278, 377, 429, 461, 498, 1311, 1331, 1365, 1406, 1416, 1439, 1462 | 41, 54, 73, 112, 137, 165, 170, 176, 263, 277, 375, 428, 460, 497, 1311, 1331, 1362, 1405, 1413, 1439, 1461 |

With a break of under 0.5 cm⁻¹ taken as none, the widest band in which ε is under −1 is 519.2–544.1 cm⁻¹ along x, 1410.0–1428.6 cm⁻¹ along y and 1347.8–1364.8 cm⁻¹ along z. Such a band can end within 1 cm⁻¹ of a mode, and so at a crossing that the table leaves out.

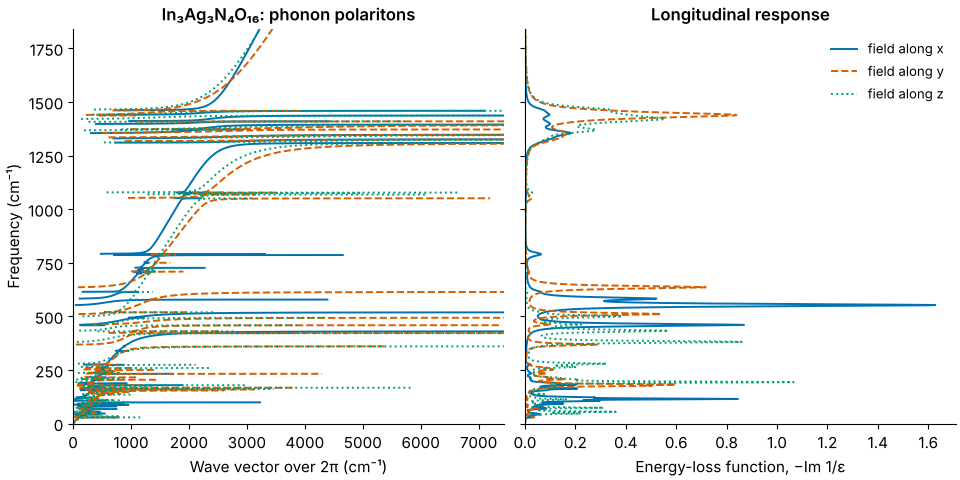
Left: the dispersion of light in polymorph S10 of In3Ag3N4O16, without damping, for a field along each Cartesian axis. No wave travels where a curve is missing. Right: the energy-loss function with the assumed widths, which peaks at the longitudinal frequencies.

The widest ranges over which it is hyperbolic without a break, on a grid with steps of 0.31 cm⁻¹, are 422–464, 1410–1447 and 1372–1408 cm⁻¹.
